# The vibrations of K2Na5Li19Cu4Ag2Cl32

The nominal charges in K2Na5Li19Cu4Ag2Cl32 are K +1, Na +1, Li +1, Cu +1, Ag +1 and Cl -1. These are the harmonic vibrations of its low states, in a learned interatomic potential.

## S1, at 0.0 meV/atom

Harmonic phonons, in a supercell of 64 atoms: the mean frequency is 5.83 THz and the highest 12.74 THz.
This small supercell only interpolates most wave vectors, so imaginary modes in it are weak evidence of instability. They came out at q = (0.5, 0, 0), 0.69i THz (its cell is too large to follow); q = (0.5, 0, 0.5), 0.68i THz (its cell is too large to follow); q = (0.5, 0.5, 0.5), 0.55i THz (its cell is too large to follow); q = (0.5, 0.5, 0), 0.53i THz (its cell is too large to follow).
On the mesh, 0.5% of the modes came out below 0.3i THz. Imaginary modes count as real in what follows.
The zero-point energy is 36.2 meV/atom. The vibrational free energy is -20.5 meV/atom at 300 K and -327.0 at 900 K, with entropies of 4.08 and 7.25 k per atom.

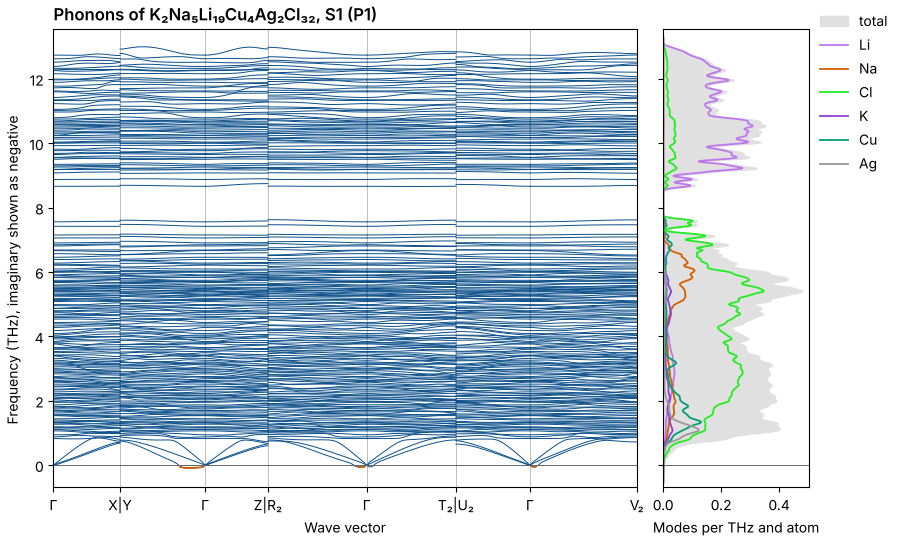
The phonon dispersion of S1, the lowest state, and its density of states by element, from finite displacements in a supercell of 512 atoms in the learned potential, with no splitting of longitudinal and transverse optical modes at Γ. No branch is imaginary by more than 0.1i THz. The search's smaller supercell had given 0.69i THz at q = (0.5, 0, 0), which this one doesn't bear out. The top tenth of the frequency range, which ends near 13.0 THz, is 92% Li by kinetic energy, and the lowest 15% of the modes are 45% Cl, 22% Cu and 16% Ag.

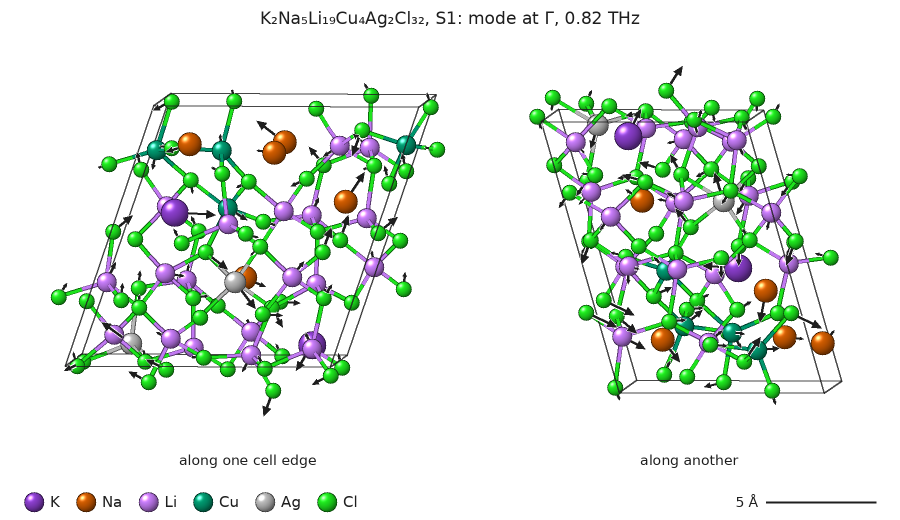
The lowest optical mode at Γ, in S1: 0.82 THz (27 cm⁻¹). By kinetic energy it is 41% Cl, 29% Ag and 11% K. The arrows give the atoms' displacements, much enlarged and seen along two edges of the cell. Those under 15% of the largest are left out.

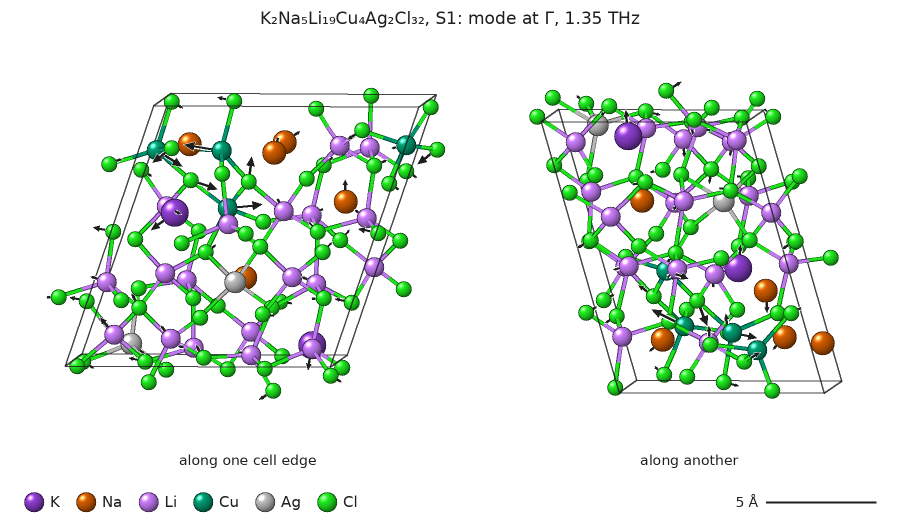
The mode at Γ in which Cu carries most of the motion, in S1: 1.35 THz (45 cm⁻¹). By kinetic energy it is 59% Cu and 29% Cl. The arrows give the atoms' displacements, much enlarged and seen along two edges of the cell. Those under 15% of the largest are left out.

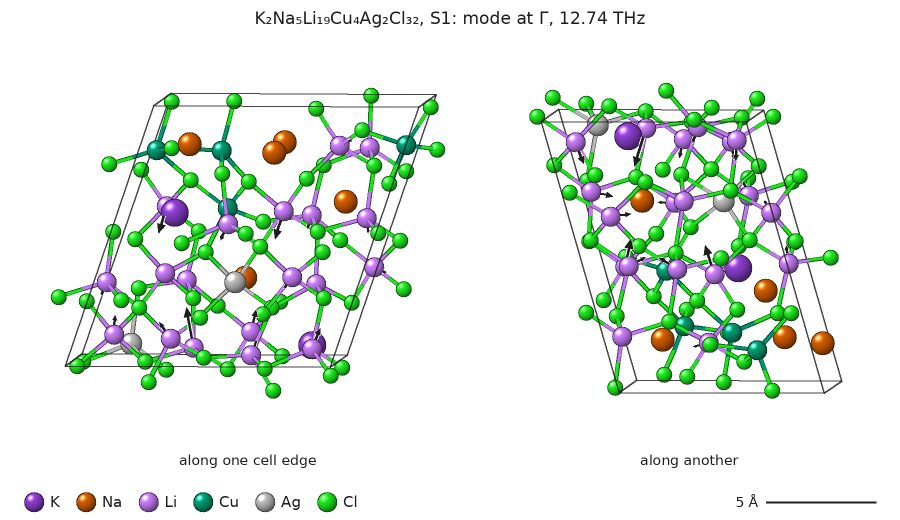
The highest mode at Γ, in S1: 12.74 THz (425 cm⁻¹). By kinetic energy it is 91% Li. The arrows give the atoms' displacements, much enlarged and seen along two edges of the cell. Those under 15% of the largest are left out.

## S199, at +2.4 meV/atom

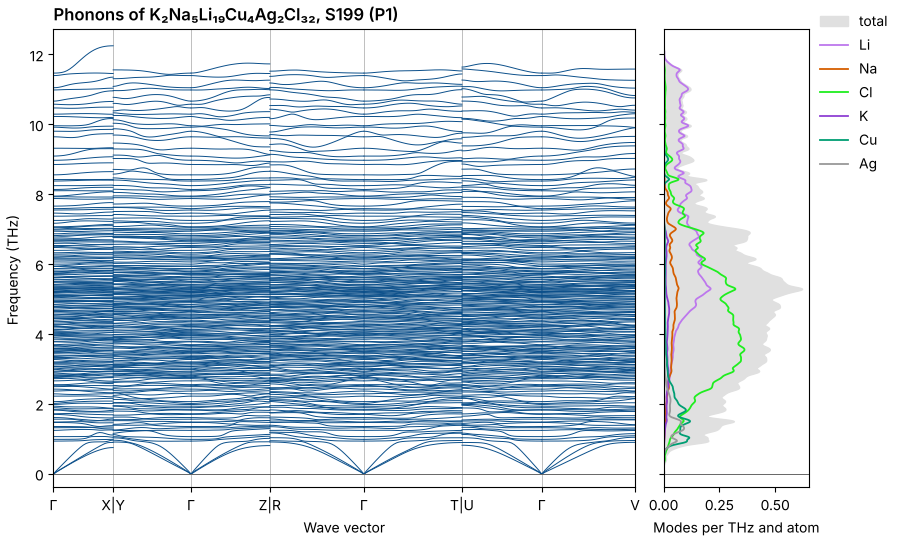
The phonon dispersion of S199, at +2.4 meV/atom, and its density of states by element, from finite displacements in a supercell of 512 atoms in the learned potential, with no splitting of longitudinal and transverse optical modes at Γ. No branch is imaginary. The top tenth of the frequency range, which ends near 12.2 THz, is 91% Li by kinetic energy, and the lowest 15% of the modes are 41% Cl, 30% Cu and 17% Ag.
